# Growing a film: the amorphous limit and substrates: SrNb5Pt3, polymorph F1

SrNb5Pt3 is treated as an alloy, with no charges.

Five copies of S1, of 108 atoms each, were melted in the learned potential at 3200 K, which is superheated and no melting point, and held there for 8 ps. Each liquid was relaxed as it stood, and also cooled from 2400 to 640 K at 55 K/ps and then relaxed.

To melt it, the crystal was expanded and heated in steps. The slowest element's mean square displacement in each step, as the median of the five, and then in each held liquid over its second half:
```
1200 K  0.32 Å²
1600 K  0.44 Å²
2000 K  0.64 Å²
2500 K  1.73 Å²
3200 K  6.67 Å²
in the liquids: 12.3 13.3 8.7 11.2 14.0 Å²
```

Energies in meV/atom at 0 K. Strongest Bragg peak (S1 has 1.00; above 0.5 not counted as a glass).
```
melt  quench   E - E(S1)  V/V(S1)  Bragg peak
   1  at once     +218.2     1.06        0.21
   2  at once     +225.6     1.07        0.23
   3  at once     +206.7     1.06        0.17
   4  at once     +194.7     1.05        0.26
   5  at once     +202.7     1.06        0.17
   1  cooled      +156.1     1.06        0.20
   2  cooled      +191.4     1.05        0.19
   3  cooled      +183.1     1.05        0.23
   4  cooled      +146.0     1.05        0.23
   5  cooled      +154.6     1.05        0.19
at once: 5 glasses, lowest +194.7, mean +209.6, standard deviation 12.3
cooled: 5 glasses, lowest +146.0, mean +166.2, standard deviation 19.8
```

The samples are small and were cooled in picoseconds, so a real amorphous film would lie lower, and the limit is an upper bound. The standard deviation is between melts, and leaves out the error of the potential. Only lattices were compared, with nothing calculated of the interface or of reactions at it. Matches in large cells often arise by chance.

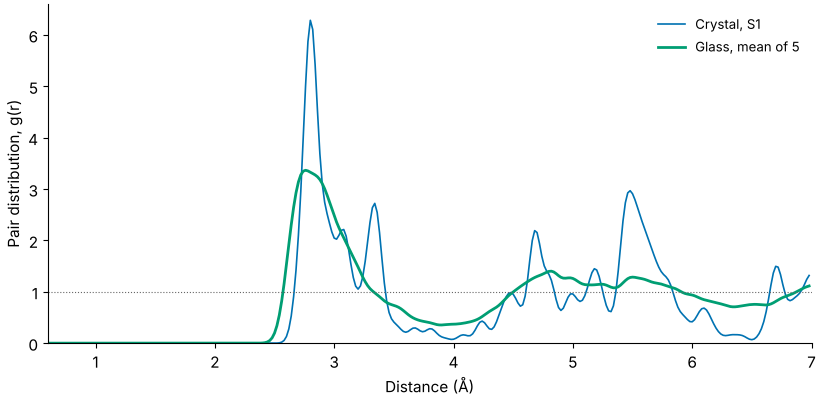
The pair distribution of all atoms in S1 and in the cooled glasses, broadened by 0.05 Å.

Each close polymorph's matches follow. Planes are indexed in the conventional cell on the first line, and a positive strain stretches the film.

```
F1: I4/mmm, a b c 3.280 3.280 31.207, angles 90.0 90.0 90.0, from DFT, at this ordering's positions with shared sites taken as one
substrate  face        film plane  cells, film:substrate  area (Å²)  film's strains (%)
KBr        (0 0 1)     (0 0 1)                       2:1       21.4  -0.34 -0.34
CdTe       (0 0 1)     (0 0 1)                       2:1       21.3  -0.55 -0.55
MgF2       (0 0 1)     (0 0 1)                       2:1       21.1  -0.93 -0.93
TiO2       (0 0 1)     (0 0 1)                       2:1       21.0  -1.19 -1.19
ZnO        (0 0 0 1)   (1 0 7)                       1:7       63.3  +1.11 -1.49
Cu         (1 1 1)     (1 0 1)                      2:19      104.3  +1.85 -0.47
substrates that match: 10 of 29, the first 6 shown
```

```
F2: Pma2, a b c 4.675 4.813 29.718, angles 90.0 90.0 90.0, from DFT, at this ordering's positions with shared sites taken as one
substrate  face        film plane  cells, film:substrate  area (Å²)  film's strains (%)
MgO        (0 0 1)     (0 0 1)                       2:5       43.8  +0.13 -2.75
substrates that match: 1 of 29
```

```
S16: Pm, a b c 4.752 4.653 31.331, angles 90.0 94.0 90.0, from DFT
substrate  face        film plane  cells, film:substrate  area (Å²)  film's strains (%)
KBr        (0 0 1)     (0 0 1)                       1:1       21.4  -0.67 -2.74
CdTe       (0 0 1)     (0 0 1)                       1:1       21.3  -0.87 -2.94
MgO        (0 0 1)     (0 0 1)                       2:5       43.8  +0.59 -1.51
substrates that match: 3 of 29
```

Those substrates' conventional cells, in Å, as relaxed in r²SCAN+rVV10:
```
KBr      Fm-3m     6.537 6.537 6.537
CdTe     F-43m     6.523 6.523 6.523
MgF2     P4_2/mnm  4.595 4.595 3.030
TiO2     P4_2/mnm  4.583 4.583 2.951
ZnO      P6_3mc    3.231 3.231 5.201
Cu       Fm-3m     3.561 3.561 3.561
MgO      Fm-3m     4.187 4.187 4.187
```
